# Isotope shifts of the vibrations: TiBe2Se3O10, polymorph S1

The nominal charges in TiBe2Se3O10 are Ti +4, Be +2, Se +4 and O -2.

The modes are from r²SCAN+rVV10, in our DFT code.

Changing an isotope changes the masses and leaves the force constants alone, so the shifts show which atoms each line belongs to. The dynamical matrix was built again from the force constants that were calculated for the vibrations at Γ, with each of the elements below in turn given another mass, and modes were paired by the overlap of their eigenvectors. A star marks a pair whose squared overlap is under 0.7, where the new mass mixes neighbouring modes and the shift means little. The masses are physical constants.

| Element | Usual mass (amu) | Substituted mass (amu) |
| --- | --- | --- |
| O | 15.999 | 17.999 |
| Ti | 47.867 | 49.945 |
| Se | 78.971 | 81.917 |

| cm⁻¹ | Symmetry | O's share (%), and shift with ¹⁸O (cm⁻¹) | Ti's share (%), and shift with ⁵⁰Ti (cm⁻¹) | Se's share (%), and shift with ⁸²Se (cm⁻¹) |
| --- | --- | --- | --- | --- |
| 86.4 | A | 35, -1.85 | 2, -0.04 | 58, -0.93 |
| 111.8 | A | 40, -2.76 | 6, -0.15 | 52, -1.08 |
| 133.8 | A | 30, -2.55 | 14, -0.39 | 54, -1.34 |
| 139.1 | A | 62, -5.14 | 1, -0.04 | 35, -0.92 |
| 151.6 | A | 43, -3.81 | 1, -0.05 | 53, -1.48 |
| 154.1 | A | 35, -3.18 | 5, -0.17 | 59, -1.65 |
| 178.7 | A | 32, -3.51 | 2, -0.09 | 65, -2.13 |
| 204.7 | A | 74, -8.97 | 19, -0.83 | 6, -0.23 |
| 213.6 | A | 43, -5.53 | 27, -1.24 | 27, -1.03 |
| 230.9 | A | 77, -10.25 | 3, -0.17 | 18, -0.77 |
| 250.5 | A | 73, -10.82 | 14, -0.76 | 12, -0.57 |
| 256.5 | A | 74, -11.17 | 12, -0.69 | 12, -0.54 |
| 266.5 | A | 73, -11.24 | 7, -0.65 | 16, -0.93 |
| 267.5 | A | 61, -8.98 | 12, -0.40 | 24, -0.98 |
| 294.2 | A | 88, -14.78 | 2, -0.12 | 7, -0.39 |
| 315.3 | A | 75, -13.59 | 9, -0.57 | 13, -0.73 |
| 327.5 | A | 81, -15.16 | 2, -0.17 | 16, -0.92 |
| 341.9 | A | 70, -13.98 | 19, -1.34 | 6, -0.39 |
| 355.7 | A | 69, -14.38 | 10, -0.75 | 18, -1.19 |
| 373.6 | A | 85, -17.95 | 3, -0.26 | 6, -0.41 |
| 395.7 | A | 76, -17.32 | 11, -0.90 | 7, -0.50 |
| 423.3 | A | 90, -21.99 | 1, -0.05 | 6, -0.47 |
| 432.8 | A | 65, -16.70 | 9, -0.86 | 11, -0.84 |
| 451.0 | A | 75, -20.03 | 10, -1.03 | 9, -0.72 |
| 459.6 | A | 69, -16.98 | 22, -1.95 | 5, -0.42 |
| 471.8 | A | 82, -22.26 | 0, -0.02 | 5, -0.42 |
| 486.8 | A | 67, -18.93 | 5, -0.49 | 14, -1.18 |
| 529.8 | A | 77, -23.34 | 9, -0.97 | 7, -0.68 |
| 539.8 | A | 68, -21.95 | 1, -0.13 | 4, -0.42 |
| 592.2 | A | 61, -23.52 | 2, -0.25 | 13, -1.43 |
| 605.0 | A | 54, -16.05 | 2, -0.21 | 3, -0.30 |
| 651.4 | A | 80, -29.66 | 1, -0.18 | 16, -1.91 |
| 665.8 | A | 70, -27.03 | 0, -0.04 | 11, -1.30 |
| 693.6 | A | 52, -20.54* | 0, -0.03 | 7, -0.90 |
| 698.1 | A | 49, -20.90* | 0, -0.01 | 5, -0.58 |
| 732.5 | A | 63, -26.50 | 1, -0.13 | 7, -0.94 |
| 740.1 | A | 54, -23.54 | 2, -0.36 | 5, -0.72 |
| 763.5 | A | 50, -21.08 | 1, -0.21 | 5, -0.65 |
| 779.7 | A | 42, -23.31* | 1, -0.14 | 10, -1.36 |
| 795.0 | A | 68, -27.08 | 0, 0.00 | 10, -1.37 |
| 812.5 | A | 60, -24.51 | 8, -1.32 | 6, -0.92 |
| 842.4 | A | 85, -40.78 | 1, -0.13 | 10, -1.45 |
| 898.2 | A | 72, -34.75 | 0, -0.03 | 6, -0.99 |
| 926.4 | A | 67, -33.29 | 1, -0.24 | 3, -0.50 |
| 947.0 | A | 81, -43.28 | 9, -1.75 | 3, -0.54 |

For a small change of mass, or a mode that the element dominates, and unless the mode mixes with a near one of its own symmetry, a shift is close to ω[√(1 − s(1 − m/m′)) − 1], where m and m′ are the two masses and s is the element's share of the kinetic energy. That is exact for a diatomic molecule, and for any mode to first order in the change of mass. For the mode at 947 cm⁻¹ (A) with ¹⁸O that is 947.0 × [√(1 − 0.814 × 0.1111) − 1] = -43.83 cm⁻¹, against -43.28 from the whole matrix. The shifts are harmonic, and leave out the change of volume and the disorder of a mixture of isotopes.

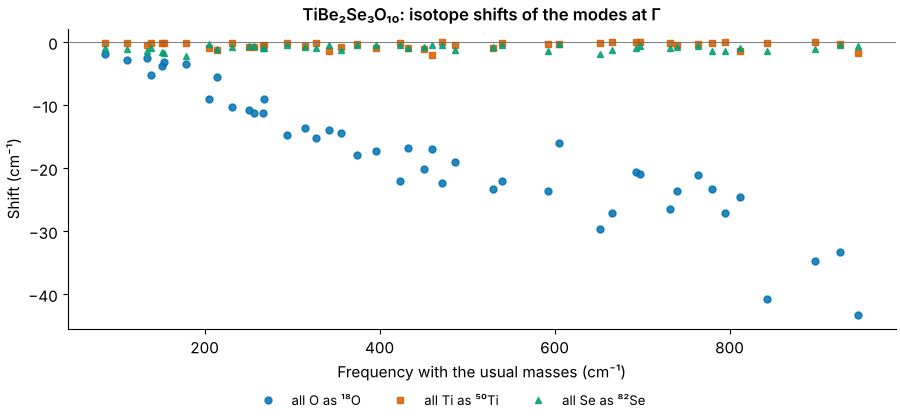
How far each real mode at Γ of polymorph S1 of TiBe2Se3O10 moves when all atoms of one element are given another isotope's mass.
